# Inelastic neutron scattering: In2Ni3Si3, polymorph S3

The nominal charges in In2Ni3Si3 are In +3, Ni +2 and Si -4.

The phonons here are calculated in the learned interatomic potential that was used for the structure search.

A neutron that creates a phonon loses that phonon's energy, so the scattering at each momentum transfer Q maps the spectrum. For one mode of angular frequency ω and eigenvector e, the strength is |Σ b·exp(−Q·U·Q/2)·(Q·e)/√m|²·(n + 1)·ħ/(2ω). Σ runs over the primitive cell's N atoms, b is the natural element's coherent scattering length in pymatgen's table, U the atom's mean square displacement, m its mass and n the mode's occupation. The dynamical matrix is taken at Q with the atoms' positions in its phases, so e already holds the phase factor through which the atoms interfere. S(Q, E) is the sum of the strengths in an energy bin, averaged over the directions of Q, and divided by N and by the bin's width. Modes under 0.1 THz are left out.

## Polymorph S3

The phonons are the learned potential's, from a supercell of 3392 atoms. In each of 40 shells of Q, 0.25 1/Å thick, 100 vectors were drawn at random. The table gives S(Q, E) in thousandths of fm² per meV and atom, averaged over ranges of Q in 1/Å. Empty rows are skipped. Below the optical modes the scattering comes from few of the vectors, and is the least sure. Warming fills the low modes, but its thermal factor also weakens every one-phonon line, so the warm spectrum can lie under the cold one at high energies.

| Energy (meV) | 20 K, Q 0 to 2 | 20 K, Q 2 to 4 | 20 K, Q 4 to 6 | 20 K, Q 6 to 8 | 20 K, Q 8 to 10 | 300 K, Q 2 to 10 |
| --- | --- | --- | --- | --- | --- | --- |
| 0.0 to 1.4 | 1.1 | 6.8 | 19.9 | 33.3 | 58.3 | 92.7 |
| 1.4 to 2.8 | 1.1 | 18.7 | 49.7 | 85.8 | 172.6 | 259.6 |
| 2.8 to 4.3 | 0.9 | 14.2 | 33.6 | 53.0 | 78.2 | 128.7 |
| 4.3 to 5.7 | 1.1 | 19.4 | 42.6 | 75.5 | 106.7 | 176.5 |
| 5.7 to 7.1 | 1.5 | 24.6 | 60.9 | 106.7 | 162.2 | 226.8 |
| 7.1 to 8.5 | 1.9 | 35.2 | 82.0 | 146.3 | 242.3 | 298.0 |
| 8.5 to 9.9 | 2.2 | 37.0 | 89.8 | 153.9 | 241.8 | 281.8 |
| 9.9 to 11.4 | 2.2 | 42.3 | 97.8 | 178.5 | 289.1 | 302.7 |
| 11.4 to 12.8 | 2.0 | 37.6 | 81.0 | 143.4 | 243.7 | 228.9 |
| 12.8 to 14.2 | 2.2 | 41.5 | 94.8 | 167.3 | 267.3 | 248.4 |
| 14.2 to 15.6 | 2.7 | 46.8 | 105.9 | 198.3 | 298.6 | 266.8 |
| 15.6 to 17.0 | 3.4 | 57.0 | 129.3 | 233.4 | 386.4 | 314.2 |
| 17.0 to 18.5 | 2.3 | 32.1 | 78.6 | 143.3 | 232.3 | 177.3 |
| 18.5 to 19.9 | 2.6 | 29.0 | 72.1 | 134.8 | 205.7 | 151.8 |
| 19.9 to 21.3 | 2.3 | 27.3 | 59.9 | 109.1 | 176.8 | 125.7 |
| 21.3 to 22.7 | 1.9 | 21.3 | 52.5 | 90.8 | 134.6 | 97.9 |
| 22.7 to 24.2 | 2.1 | 23.3 | 48.0 | 102.1 | 162.2 | 104.5 |
| 24.2 to 25.6 | 2.5 | 21.6 | 54.8 | 97.3 | 172.7 | 104.4 |
| 25.6 to 27.0 | 2.4 | 19.2 | 45.4 | 87.9 | 139.5 | 85.2 |
| 27.0 to 28.4 | 2.0 | 15.9 | 43.7 | 79.7 | 127.2 | 75.6 |
| 28.4 to 29.8 | 2.8 | 19.7 | 47.9 | 91.9 | 155.7 | 87.5 |
| 29.8 to 31.3 | 2.7 | 16.6 | 42.9 | 84.6 | 142.8 | 77.9 |
| 31.3 to 32.7 | 1.9 | 11.5 | 34.6 | 58.5 | 89.1 | 52.0 |
| 32.7 to 34.1 | 1.7 | 10.6 | 28.7 | 51.8 | 76.2 | 44.4 |
| 34.1 to 35.5 | 2.1 | 10.3 | 31.1 | 58.0 | 87.9 | 48.8 |
| 35.5 to 36.9 | 0.8 | 5.0 | 14.0 | 25.5 | 40.5 | 22.2 |
| 36.9 to 38.4 | 1.2 | 5.0 | 14.0 | 29.7 | 43.1 | 23.3 |
| 38.4 to 39.8 | 1.7 | 6.5 | 18.5 | 40.7 | 57.6 | 30.8 |
| 39.8 to 41.2 | 2.3 | 7.1 | 25.2 | 41.5 | 62.5 | 33.8 |
| 41.2 to 42.6 | 2.4 | 6.3 | 21.5 | 43.0 | 57.6 | 31.2 |
| 42.6 to 44.0 | 0.8 | 2.7 | 8.7 | 17.3 | 19.7 | 12.0 |
| 44.0 to 45.5 | 1.3 | 4.1 | 12.9 | 26.6 | 33.2 | 17.9 |
| 45.5 to 46.9 | 3.4 | 8.1 | 31.4 | 60.8 | 79.6 | 43.0 |
| 46.9 to 48.3 | 1.8 | 3.0 | 14.7 | 24.5 | 30.3 | 17.4 |
| 48.3 to 49.7 | 1.0 | 1.8 | 6.4 | 10.8 | 14.7 | 7.9 |
| 49.7 to 51.1 | 1.1 | 2.5 | 9.9 | 17.8 | 25.3 | 12.8 |
| 51.1 to 52.6 | 0.7 | 1.5 | 6.1 | 12.3 | 15.6 | 8.3 |
| 52.6 to 54.0 | 0.5 | 0.4 | 3.9 | 6.5 | 9.2 | 4.6 |
| 54.0 to 55.4 | 0.3 | 0.2 | 1.5 | 2.1 | 2.8 | 1.5 |

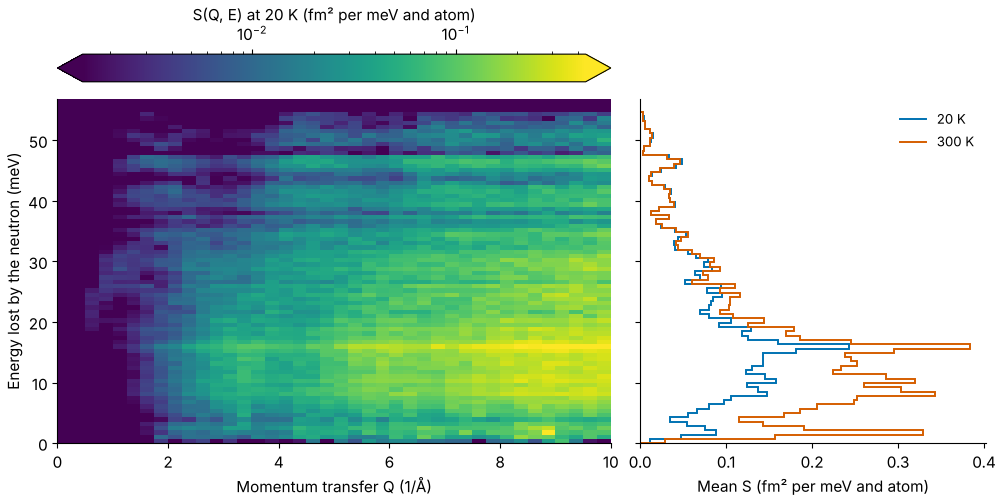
The coherent one-phonon scattering by a powder of S3 at 20 K (left, on a logarithmic scale), and its mean over Q from 2 to 10 1/Å at two temperatures (right). The speckle comes from sampling 100 vectors in each shell of Q.

These are the peaks of the mean spectrum at 20 K. A peak is a bin, 0.71 meV wide, that stands over three combined standard errors above the dip between it and any higher one. The search starts after the first bin that lies wholly above 0.1 THz, and at most the ten highest are listed.

| Energy (meV) | THz | S (fm² per meV and atom) | Standard error of S over ten batches of directions |
| --- | --- | --- | --- |
| 8.2 | 1.98 | 0.1474 | ±0.0030 |
| 10.3 | 2.49 | 0.1584 | ±0.0032 |
| 16.0 | 3.86 | 0.2427 | ±0.0059 |
| 24.5 | 5.93 | 0.0953 | ±0.0036 |
| 25.9 | 6.27 | 0.0940 | ±0.0024 |
| 28.8 | 6.96 | 0.0833 | ±0.0030 |
| 34.4 | 8.33 | 0.0534 | ±0.0020 |
| 37.3 | 9.02 | 0.0333 | ±0.0010 |
| 39.4 | 9.53 | 0.0402 | ±0.0009 |
| 46.5 | 11.25 | 0.0485 | ±0.0024 |

## Limits

As a test, six supercells were drawn from the harmonic phonons' own distribution of displacements, with zero-point motion. This is the rms force that the harmonic constants miss in them, as a share of the whole, at the first of 100, 300 and 600 K where it passes 40%. The test's supercell is smaller than the phonons', and has harmonic constants of its own. A large share need not shift an element's mean frequency much.

| T (K) | All atoms of S3 | Si | Ni | In |
| --- | --- | --- | --- | --- |
| 600 | 49% | 37% | 37% | 74% |

The bars cover the sampling alone. Incoherent scattering, absorption, scattering by several phonons and the modes' widths are left out, as is which Q and E an instrument can reach. With the force constants interpolated between the supercell's own wave vectors, S3 has imaginary modes down to 0.52i THz, which are left out of any sum that meets them. At q = (1/2, 1/2, 0) in the conventional cell's reciprocal axes, interpolation gives 0.52i THz, and a supercell that holds that wave vector gives 0.53i THz. So the structure may distort when cold, and values that hang on the lowest modes are unsure. In S3 49% of the rms force at 600 K isn't harmonic, so its values at that temperature and above are rough. No separate long-range electric term is added to the phonons, so the splitting of longitudinal from transverse optical modes is missing at Γ and rough near it. Neutrons are strongly absorbed by natural In, and that absorption is left out.
